# The statistical mechanics of BaReMo5

BaReMo5 is treated as an alloy, with no charges. This works out the orderings within each of its polymorphs, which polymorph is lowest at each temperature, and whether it would split into other compounds. These energies come from a learned interatomic potential, not from DFT, and are for static structures at zero pressure. Heights are in meV per atom above the lowest state that the search found. A structure is given by its space group, its conventional cell in Å and degrees, and one atom of each site, with its Wyckoff position and fractional coordinates. Wave vectors and meshes refer to the primitive cell that was calculated, which isn't always the one printed. An atom's neighbours are those within 1.2 times the distance of its nearest, with each distance scaled by the two atoms' covalent radii, and any within the sum of those radii.

## Exchanges

The energy in eV to exchange two atoms and relax, from the cheapest to the dearest exchange tried:
In S1, in a cell of 42 atoms: Mo with Ba, 3.81 to 8.71; Mo with Re, 0.02 to 0.23; Ba with Re, 0.14 to 9.18.
In S4, in a cell of 42 atoms: Mo with Ba, 3.81 to 8.66; Mo with Re, 0.00 to 0.19; Ba with Re, 0.57 to 8.43.
In S633, in a cell of 42 atoms: Mo with Ba, 1.73 to 9.49; Mo with Re, -0.14 to 0.18; Ba with Re, 2.15 to 9.10.

## Framework F1

Framework F1 was taken from state S4. In its cell of 42 atoms, Mo and Re share sites, which gives 1947792 arrangements. With the shared sites taken as alike it has space group P4/nmm, and 16 symmetry operations map the cell on itself. 4020 distinct ones were relaxed. A lattice cluster expansion proposed most of them, by importance sampling, but every energy is the potential's own.

At 300 K, kT = 0.02585 eV. For F1, the 10 largest terms g exp(−ΔE/kT), with ΔE in eV for the cell of 42 atoms above its lowest ordering, and g the number of arrangements that an ordering stands for:
4 × exp(−0.0018/0.02585) = 3.724
4 × exp(−0.0034/0.02585) = 3.512
4 × exp(−0.0137/0.02585) = 2.355
4 × exp(−0.0138/0.02585) = 2.344
4 × exp(−0.0140/0.02585) = 2.325
4 × exp(−0.0146/0.02585) = 2.276
4 × exp(−0.0148/0.02585) = 2.254
4 × exp(−0.0152/0.02585) = 2.221
4 × exp(−0.0152/0.02585) = 2.221
4 × exp(−0.0155/0.02585) = 2.196
The other 4010 orderings add 90.55.
Z = 116, so F = −kT ln Z = -0.1229 eV for the cell, or -2.93 meV/atom. The mean ΔE is 0.0582 eV, so S = ln Z + ⟨ΔE⟩/kT = 4.753 + 2.252 = 7.005 k for the cell, against ln 1947792 = 14.482 k for a random arrangement.

At 900 K, kT = 0.07756 eV. For F1, the 10 largest terms g exp(−ΔE/kT), with ΔE in eV for the cell of 42 atoms above its lowest ordering, and g the number of arrangements that an ordering stands for:
387.6 × exp(−0.2486/0.07756) = 15.71
462 × exp(−0.2649/0.07756) = 15.19
512.2 × exp(−0.2730/0.07756) = 15.16
467 × exp(−0.2769/0.07756) = 13.14
209.5 × exp(−0.2157/0.07756) = 12.99
144.4 × exp(−0.1917/0.07756) = 12.2
623.6 × exp(−0.3126/0.07756) = 11.07
429.4 × exp(−0.2848/0.07756) = 10.91
297.2 × exp(−0.2581/0.07756) = 10.66
759 × exp(−0.3311/0.07756) = 10.62
The other 4010 orderings add 6819.
Z = 6947, so F = −kT ln Z = -0.6861 eV for the cell, or -16.33 meV/atom. The mean ΔE is 0.3077 eV, so S = ln Z + ⟨ΔE⟩/kT = 8.846 + 3.967 = 12.813 k for the cell, against ln 1947792 = 14.482 k for a random arrangement.

For F1 against temperature: the mean energy and the free energy of the arrangements (meV/atom above the lowest state, without vibrations), their entropy and heat capacity (k per atom), the lowest ordering's share, and the Warren–Cowley parameters of nearest shared sites (Mo-Re), which are negative where unlike neighbours are commoner than by chance. Where the atoms' sizes differ much, that shell can miss the longer bonds, and since the parameters are normalised by the overall composition they can then pass their usual bounds. An ordering's symmetry copies count as arrangements here. A random arrangement's entropy is 0.345 k per atom.
100 K: E +0.2, F -0.7, S 0.104, C 0.024, lowest 6.8%, α -0.06
200 K: E +0.5, F -1.7, S 0.126, C 0.060, lowest 3.3%, α -0.05; 6.6% rests on samples worth 34 independent ones
300 K: E +1.4, F -2.9, S 0.167, C 0.145, lowest 1.7%, α -0.03; 29% rests on samples worth 145 independent ones
450 K: E +3.5, F -5.5, S 0.233, C 0.156, lowest 0.5%, α 0.00; 66% rests on samples worth 448 independent ones
600 K: E +5.2, F -8.8, S 0.271, C 0.111, lowest 0.2%, α 0.00; 84% rests on samples worth 794 independent ones
750 K: E +6.4, F -12.5, S 0.292, C 0.080, lowest 0.1%, α -0.01; 91% rests on samples worth 1044 independent ones
900 K: E +7.3, F -16.3, S 0.305, C 0.061, lowest under 0.05%, α -0.01; 94% rests on samples worth 1209 independent ones
1050 K: E +8.0, F -20.3, S 0.314, C 0.049, lowest under 0.05%, α -0.02; 96% rests on samples worth 1311 independent ones
1200 K: E +8.6, F -24.4, S 0.319, C 0.040, lowest under 0.05%, α -0.02; 97% rests on samples worth 1370 independent ones
1500 K: E +9.5, F -32.8, S 0.327, C 0.028, lowest under 0.05%, α -0.03; 98% rests on samples worth 1408 independent ones
1800 K: E +10.1, F -41.3, S 0.332, C 0.021, lowest under 0.05%, α -0.03; 98% rests on samples worth 1392 independent ones

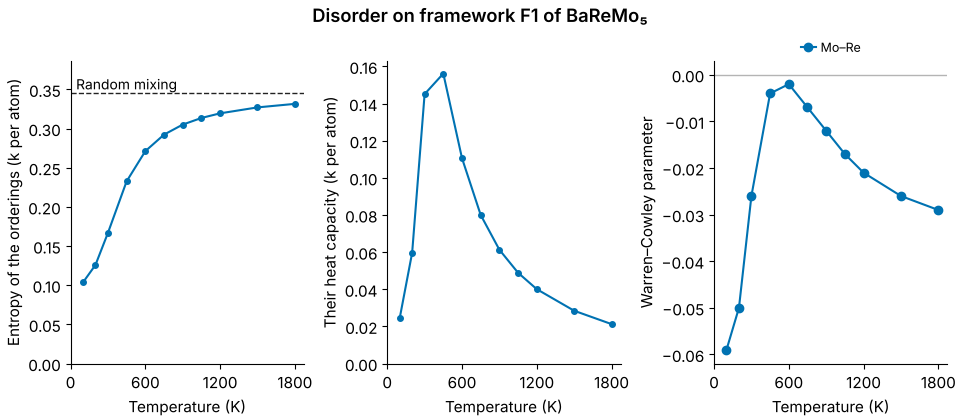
The orderings of framework F1 in equilibrium, without vibrations. Their entropy is 0.167 k per atom at 300 K and 0.305 at 900 K, against 0.345 for random mixing. A negative Warren–Cowley parameter means that unlike neighbours are commoner than by chance.

The lowest ordering of F1:
P1; a 4.432, b 4.432, c 45.978, α 90.0, β 90.0, γ 90.0
Ba 0.998 0.501 0.008
Ba 0.999 0.498 0.144
Ba 0.001 0.500 0.274
Ba 0.498 0.000 0.946
Ba 0.499 0.999 0.076
Ba 0.499 0.000 0.212
Re 0.498 0.000 0.851
Re 0.498 0.000 0.713
Re 0.500 0.999 0.576
Re 0.501 0.000 0.307
Re 0.998 0.500 0.912
Re 0.002 0.500 0.369
Mo 0.998 0.000 0.815
Mo 0.998 0.000 0.884
Mo 0.998 0.000 0.747
Mo 0.498 0.000 0.782
Mo 0.000 0.999 0.610
Mo 0.499 0.000 0.644
Mo 0.999 0.000 0.678
Mo 0.501 0.999 0.507
Mo 0.000 0.999 0.541
Mo 0.001 0.000 0.404
Mo 0.501 0.000 0.439
Mo 0.001 0.999 0.473
Mo 0.502 0.500 0.336
Mo 0.002 0.000 0.336
Mo 0.502 0.000 0.371
Mo 0.498 0.500 0.815
Mo 0.998 0.500 0.848
Mo 0.498 0.500 0.884
Mo 0.998 0.500 0.712
Mo 0.498 0.500 0.747
Mo 0.998 0.500 0.781
Mo 0.499 0.499 0.610
Mo 0.999 0.500 0.644
Mo 0.499 0.500 0.678
Mo 0.000 0.499 0.507
Mo 0.500 0.499 0.541
Mo 0.000 0.499 0.576
Mo 0.501 0.500 0.404
Mo 0.001 0.500 0.438
Mo 0.501 0.499 0.473
Ba has 12 or 16 neighbours at 3.48–4.44 Å (uncounted ones from 4.34); Re has 9 to 14 neighbours at 2.57–3.49 Å; Mo has 8 or 14 neighbours at 2.57–3.60 Å (uncounted ones from 3.13).
Volume 21.50 Å³/atom. Energy 0.0 meV/atom.

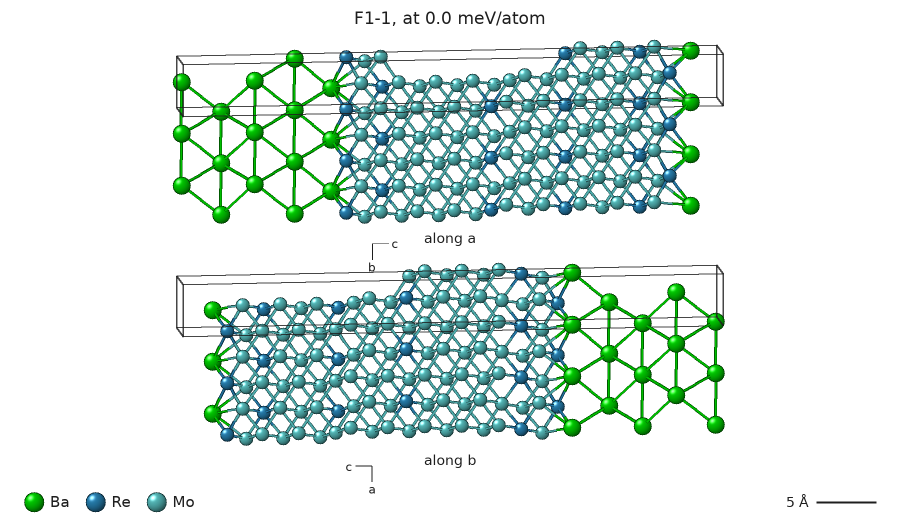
F1-1, at 0.0 meV/atom, seen along a (above) and along b (below), with its conventional cell outlined.

The special quasirandom structure of F1, relaxed:
Pm; a 4.426, b 4.429, c 46.360, α 90.0, β 90.0, γ 90.0
Ba 1b 0.997 0.500 0.007
Ba 1b 0.999 0.500 0.143
Ba 1b 0.998 0.500 0.276
Ba 1a 0.498 0.000 0.942
Ba 1a 0.498 0.000 0.075
Ba 1a 0.498 0.000 0.211
Re 1a 0.997 0.000 0.678
Re 1b 0.498 0.500 0.881
Re 1b 0.998 0.500 0.779
Re 1b 0.997 0.500 0.644
Re 1b 0.497 0.500 0.678
Re 1b 0.497 0.500 0.543
Mo 1a 0.998 0.000 0.813
Mo 1a 0.498 0.000 0.848
Mo 1a 0.998 0.000 0.881
Mo 1a 0.497 0.000 0.712
Mo 1a 0.997 0.000 0.745
Mo 1a 0.498 0.000 0.780
Mo 1a 0.997 0.000 0.610
Mo 1a 0.497 0.000 0.644
Mo 1a 0.497 0.000 0.509
Mo 1a 0.997 0.000 0.543
Mo 1a 0.497 0.000 0.577
Mo 1a 0.998 0.000 0.406
Mo 1a 0.498 0.000 0.441
Mo 1a 0.998 0.000 0.474
Mo 1b 0.498 0.500 0.338
Mo 1a 0.998 0.000 0.338
Mo 1a 0.498 0.000 0.373
Mo 1b 0.498 0.500 0.813
Mo 1b 0.998 0.500 0.846
Mo 1b 0.997 0.500 0.711
Mo 1b 0.497 0.500 0.745
Mo 1b 0.497 0.500 0.610
Mo 1b 0.997 0.500 0.508
Mo 1b 0.997 0.500 0.576
Mo 1b 0.498 0.500 0.406
Mo 1b 0.998 0.500 0.440
Mo 1b 0.498 0.500 0.474
Mo 1a 0.498 0.000 0.308
Mo 1b 0.998 0.500 0.910
Mo 1b 0.998 0.500 0.371
Ba has 12 or 16 neighbours at 3.45–4.45 Å (uncounted ones from 4.33); Re has 8 or 14 neighbours at 2.61–3.60 Å (uncounted ones from 3.13); Mo has 8 to 14 neighbours at 2.60–3.62 Å (uncounted ones from 3.13).
Volume 21.64 Å³/atom. Energy +18.3 meV/atom.

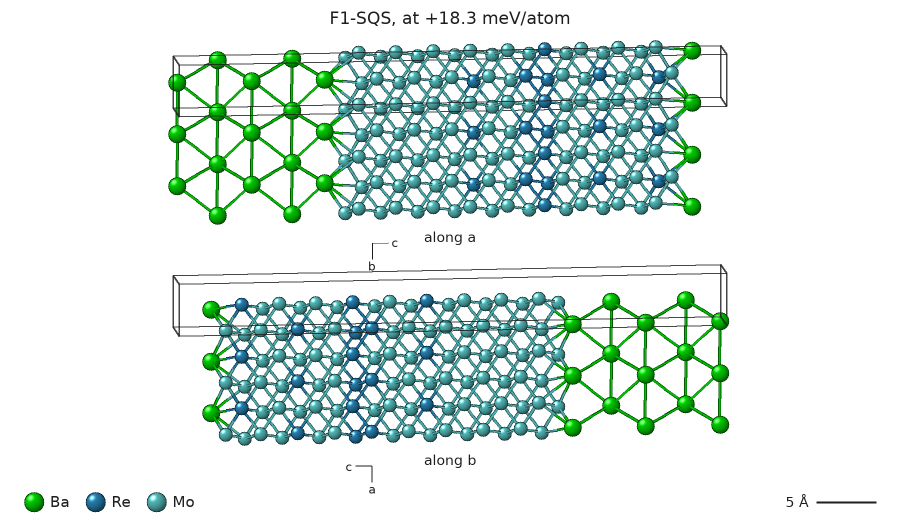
F1-SQS, at +18.3 meV/atom, seen along a (above) and along b (below), with its conventional cell outlined.

## Framework F2

Framework F2 was taken from state S633. In its cell of 42 atoms, Mo and Re share sites, which gives 1947792 arrangements. With the shared sites taken as alike it has space group P21/m, and 4 symmetry operations map the cell on itself. 1951 distinct ones were relaxed. A lattice cluster expansion proposed most of them, by importance sampling, but every energy is the potential's own.

At 300 K, kT = 0.02585 eV. For F2, the 10 largest terms g exp(−ΔE/kT), with ΔE in eV for the cell of 42 atoms above its lowest ordering, and g the number of arrangements that an ordering stands for:
93.5 × exp(−0.0536/0.02585) = 11.78
11.59 × exp(−0.0068/0.02585) = 8.909
45.73 × exp(−0.0472/0.02585) = 7.376
72.79 × exp(−0.0635/0.02585) = 6.251
35.69 × exp(−0.0459/0.02585) = 6.034
35.13 × exp(−0.0456/0.02585) = 6.027
40.19 × exp(−0.0495/0.02585) = 5.929
21.42 × exp(−0.0338/0.02585) = 5.791
12.14 × exp(−0.0194/0.02585) = 5.739
40.78 × exp(−0.0511/0.02585) = 5.647
The other 1941 orderings add 687.3.
Z = 756.8, so F = −kT ln Z = -0.1714 eV for the cell, or -4.08 meV/atom. The mean ΔE is 0.0605 eV, so S = ln Z + ⟨ΔE⟩/kT = 6.629 + 2.339 = 8.968 k for the cell, against ln 1947792 = 14.482 k for a random arrangement.

At 900 K, kT = 0.07756 eV. For F2, the 10 largest terms g exp(−ΔE/kT), with ΔE in eV for the cell of 42 atoms above its lowest ordering, and g the number of arrangements that an ordering stands for:
472.2 × exp(−0.1431/0.07756) = 74.65
461.1 × exp(−0.1447/0.07756) = 71.34
283.3 × exp(−0.1117/0.07756) = 67.12
760.4 × exp(−0.1962/0.07756) = 60.56
605.7 × exp(−0.1824/0.07756) = 57.69
747.6 × exp(−0.2003/0.07756) = 56.47
417.2 × exp(−0.1596/0.07756) = 53.32
1038 × exp(−0.2334/0.07756) = 51.21
1321 × exp(−0.2523/0.07756) = 51.09
642.9 × exp(−0.1977/0.07756) = 50.27
The other 1941 orderings add 1.594e+04.
Z = 1.654e+04, so F = −kT ln Z = -0.7533 eV for the cell, or -17.94 meV/atom. The mean ΔE is 0.2231 eV, so S = ln Z + ⟨ΔE⟩/kT = 9.713 + 2.877 = 12.591 k for the cell, against ln 1947792 = 14.482 k for a random arrangement.

For F2 against temperature: the mean energy and the free energy of the arrangements (meV/atom above the lowest state, without vibrations), their entropy and heat capacity (k per atom), the lowest ordering's share, and the Warren–Cowley parameters of nearest shared sites (Mo-Re), which are negative where unlike neighbours are commoner than by chance. Where the atoms' sizes differ much, that shell can miss the longer bonds, and since the parameters are normalised by the overall composition they can then pass their usual bounds. An ordering's symmetry copies count as arrangements here. A random arrangement's entropy is 0.345 k per atom.
100 K: E +41.9, F +40.6, S 0.149, C 0.044, lowest 1.0%, α 0.15; 56% rests on samples worth 30 independent ones
200 K: E +42.3, F +39.1, S 0.183, C 0.062, lowest 0.3%, α 0.15; 72% rests on samples worth 102 independent ones
300 K: E +42.9, F +37.4, S 0.214, C 0.089, lowest 0.1%, α 0.14; 83% rests on samples worth 193 independent ones
450 K: E +44.1, F +34.4, S 0.250, C 0.087, lowest under 0.05%, α 0.10; 91% rests on samples worth 345 independent ones
600 K: E +45.2, F +31.0, S 0.273, C 0.074, lowest under 0.05%, α 0.07; 95% rests on samples worth 448 independent ones
750 K: E +46.0, F +27.4, S 0.289, C 0.064, lowest under 0.05%, α 0.05; 97% rests on samples worth 517 independent ones
900 K: E +46.8, F +23.6, S 0.300, C 0.056, lowest under 0.05%, α 0.03; 98% rests on samples worth 564 independent ones
1050 K: E +47.5, F +19.6, S 0.308, C 0.049, lowest under 0.05%, α 0.02; 98% rests on samples worth 592 independent ones
1200 K: E +48.1, F +15.6, S 0.314, C 0.043, lowest under 0.05%, α 0.01; 99% rests on samples worth 607 independent ones
1500 K: E +49.1, F +7.4, S 0.323, C 0.034, lowest under 0.05%, α 0.00; 99% rests on samples worth 609 independent ones
1800 K: E +49.9, F -1.0, S 0.328, C 0.027, lowest under 0.05%, α -0.01; 99% rests on samples worth 592 independent ones

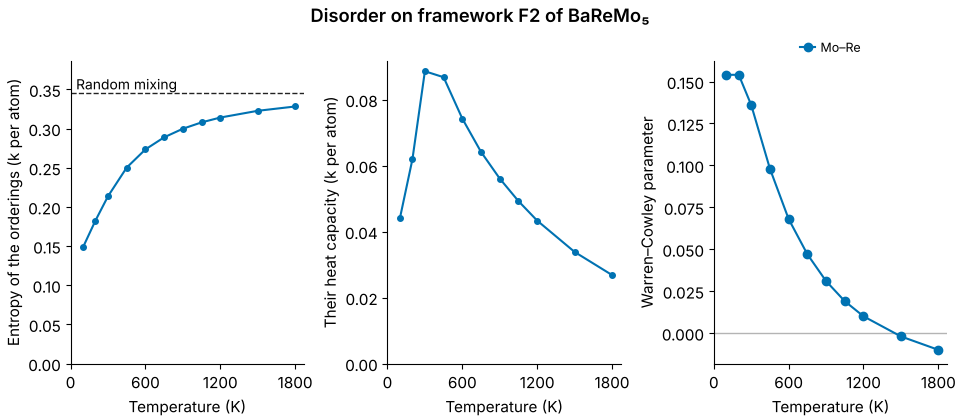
The orderings of framework F2 in equilibrium, without vibrations. Their entropy is 0.214 k per atom at 300 K and 0.300 at 900 K, against 0.345 for random mixing. A negative Warren–Cowley parameter means that unlike neighbours are commoner than by chance.

The lowest ordering of F2:
P1; a 4.426, b 4.432, c 47.704, α 92.6, β 90.0, γ 90.0
Ba 0.326 0.828 0.002
Ba 0.329 0.756 0.869
Ba 0.327 0.686 0.733
Ba 0.824 0.364 0.071
Ba 0.829 0.293 0.936
Ba 0.826 0.221 0.803
Re 0.826 0.437 0.219
Re 0.828 0.658 0.679
Re 0.828 0.144 0.651
Re 0.325 0.905 0.153
Re 0.324 0.391 0.124
Re 0.328 0.612 0.585
Mo 0.825 0.921 0.187
Mo 0.825 0.405 0.153
Mo 0.825 0.890 0.123
Mo 0.826 0.469 0.286
Mo 0.826 0.953 0.253
Mo 0.827 0.017 0.385
Mo 0.827 0.501 0.352
Mo 0.827 0.985 0.319
Mo 0.828 0.564 0.485
Mo 0.828 0.049 0.452
Mo 0.828 0.533 0.418
Mo 0.828 0.112 0.585
Mo 0.828 0.596 0.551
Mo 0.828 0.080 0.518
Mo 0.828 0.627 0.616
Mo 0.325 0.421 0.187
Mo 0.326 0.969 0.285
Mo 0.326 0.453 0.253
Mo 0.326 0.937 0.219
Mo 0.327 0.517 0.385
Mo 0.327 0.001 0.352
Mo 0.327 0.485 0.319
Mo 0.328 0.064 0.485
Mo 0.328 0.549 0.452
Mo 0.328 0.033 0.418
Mo 0.328 0.096 0.551
Mo 0.328 0.580 0.518
Mo 0.329 0.159 0.681
Mo 0.328 0.644 0.651
Mo 0.328 0.128 0.616
Ba has 12 or 13 neighbours at 3.33–4.57 Å; Re has 7 to 14 neighbours at 2.59–3.39 Å (uncounted ones from 3.13); Mo has 7 to 14 neighbours at 2.59–3.34 Å (uncounted ones from 3.13).
Volume 22.26 Å³/atom. Energy +41.5 meV/atom.

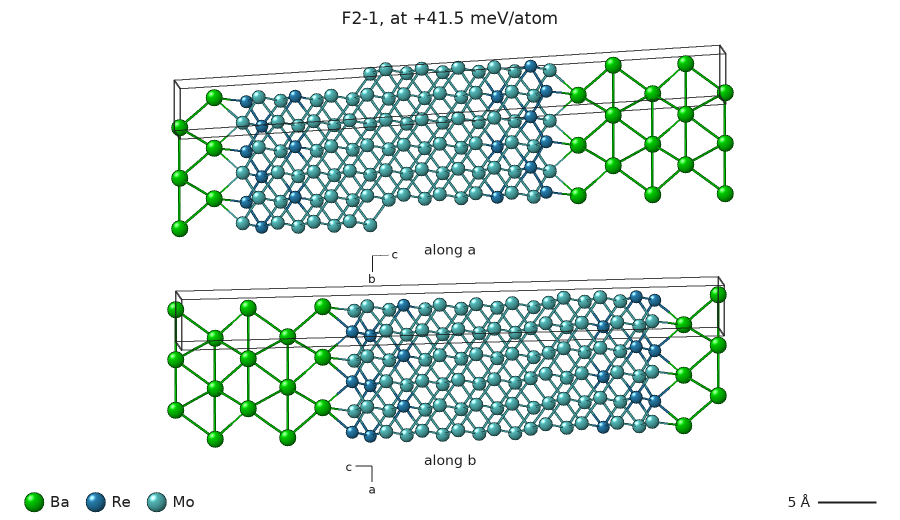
F2-1, at +41.5 meV/atom, seen along a (above) and along b (below), with its conventional cell outlined.

The special quasirandom structure of F2, relaxed:
P1; a 4.429, b 4.429, c 47.668, α 90.0, β 87.4, γ 90.0
Ba 0.831 0.329 0.997
Ba 0.761 0.333 0.131
Ba 0.690 0.330 0.266
Ba 0.365 0.826 0.930
Ba 0.296 0.831 0.064
Ba 0.226 0.832 0.198
Re 0.923 0.823 0.812
Re 0.566 0.826 0.516
Re 0.423 0.323 0.812
Re 0.938 0.323 0.781
Re 0.582 0.326 0.482
Re 0.129 0.327 0.384
Mo 0.406 0.822 0.847
Mo 0.892 0.822 0.876
Mo 0.470 0.823 0.714
Mo 0.955 0.823 0.746
Mo 0.438 0.823 0.780
Mo 0.018 0.824 0.614
Mo 0.502 0.824 0.648
Mo 0.986 0.824 0.681
Mo 0.050 0.825 0.548
Mo 0.534 0.825 0.581
Mo 0.114 0.827 0.416
Mo 0.598 0.826 0.450
Mo 0.082 0.826 0.482
Mo 0.660 0.828 0.320
Mo 0.146 0.828 0.350
Mo 0.629 0.827 0.384
Mo 0.906 0.322 0.846
Mo 0.392 0.323 0.876
Mo 0.970 0.323 0.714
Mo 0.455 0.323 0.746
Mo 0.518 0.324 0.614
Mo 0.002 0.324 0.648
Mo 0.486 0.324 0.681
Mo 0.066 0.326 0.515
Mo 0.550 0.325 0.548
Mo 0.034 0.325 0.581
Mo 0.614 0.327 0.416
Mo 0.097 0.326 0.450
Mo 0.161 0.328 0.320
Mo 0.646 0.328 0.349
Ba has 12 or 13 neighbours at 3.37–4.51 Å; Re has 14 neighbours at 2.68–3.16 Å; Mo has 7 to 14 neighbours at 2.61–3.40 Å (uncounted ones from 3.13).
Volume 22.24 Å³/atom. Energy +64.9 meV/atom.

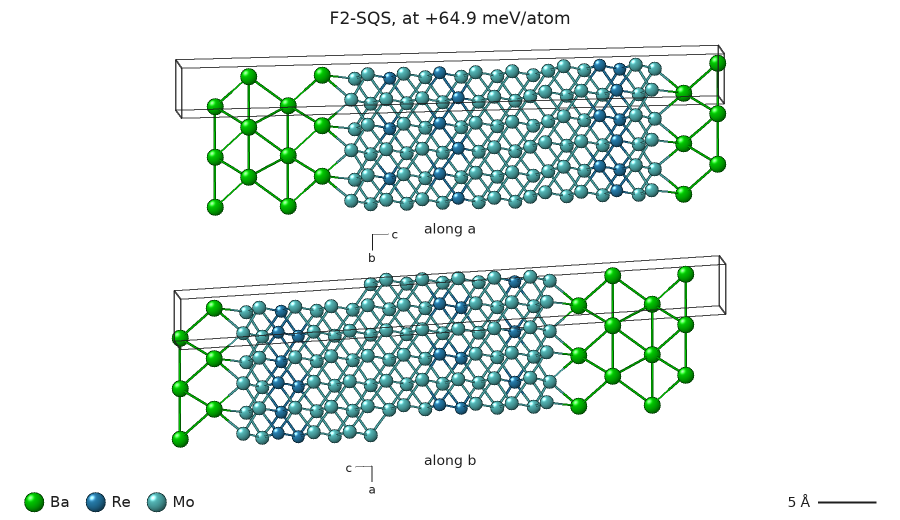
F2-SQS, at +64.9 meV/atom, seen along a (above) and along b (below), with its conventional cell outlined.

## Competing phases

21 phases of these elements were relaxed in the same potential. They are known or predicted structures, some with an element swapped. The lowest mixture of them with the composition BaReMo5, by shares of the atoms, with formation energies in eV per atom:
0.1429 of Ba (Im-3m), 0.0000
0.7143 of Mo (Im-3m), 0.0000
0.1429 of Re (P63/mmc), 0.0000
The mixture's formation energy is 0.0000 and that of the lowest state of BaReMo5 is 0.1089 eV per atom, so the crystal lies 108.9 meV/atom above the mixture at 0 K, without zero-point energy. At 0 K in this potential, BaReMo5 is unstable against decomposition into Ba, Mo and Re. A competing phase that the list lacks would raise that height.

Other phases, with the space group that each started in, its formation energy in eV per atom and its height in meV per atom above that mixture's plane:
Ba (Fm-3m) 0.013, +12
ReMo7 (R-3m) 0.013, +13
Re24Mo5 (I-43m) 0.013, +14
ReMo8 (I4/mmm) 0.013, +14
ReMo5 (Cmmm) 0.019, +19
Re (R-3m) 0.021, +21
ReMo3 (Pm-3n) 0.024, +24
ReMo4 (I4/m) 0.024, +24
Re (P63/mmc) 0.026, +26
Re3Mo13 (Amm2) 0.026, +26
Re2Mo5 (C2/m) 0.038, +38
Re2Mo3 (Cmm2) 0.039, +39
ReMo3 (Cmmm) 0.050, +50
Re (Fm-3m) 0.075, +74
Mo (Fm-3m) 0.438, +438
Mo (P2/c) 0.543, +543

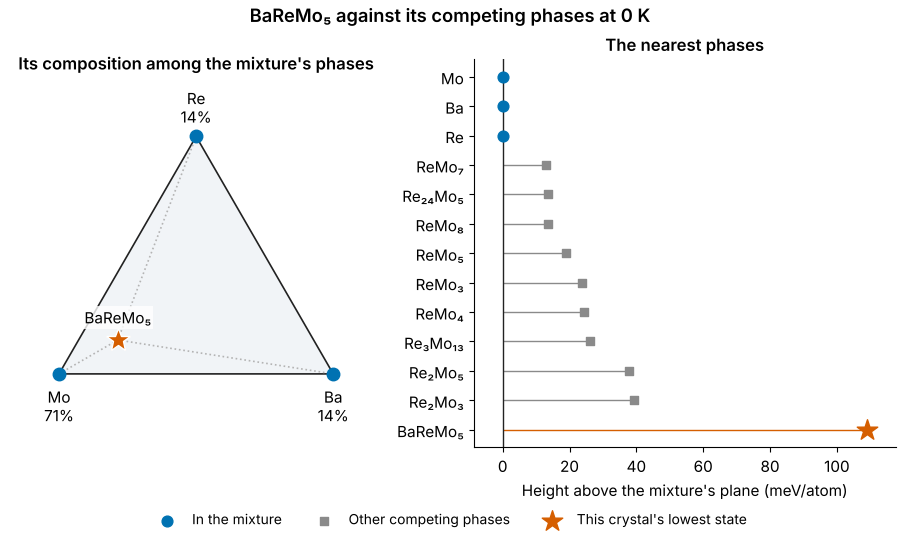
At 0 K the lowest state of BaReMo5 lies 108.9 meV/atom above the lowest mixture of the competing phases that were tried, which by shares of the atoms is 71% Mo, 14% Ba and 14% Re. On the right, the lowest form of each nearby phase is set against a plane through the mixture's energies.

## The polymorphs against temperature

A polymorph is one ordered structure, or one framework with all its orderings, and states of nearly the same structure count as one. Its free energy is its static energy, with the free energy of its own orderings if it has any, plus harmonic vibrations, which for a framework are interpolated between those of up to three orderings. The symmetry copies of a framework's lowest ordering don't count as entropy in it. Polymorphs don't mix: at each temperature the crystal takes the one of lowest free energy. The harmonic estimate flatters floppy frameworks, above all when hot, and knows nothing of melting. Orderings are worked out for only a few frameworks at most, so any other polymorph has no entropy of mixing, and its free energy is an upper bound.

The polymorphs in order of free energy at 300 K, with the space group (at a tolerance of its own, so it can differ from the other tables') and the volume in Å³/atom of the lowest state, and the energy in meV per atom above the products: static, and then the free energy at 100, 300, 600 and 900 K:
F1, P4mm, 21.50: +108.9; +108.0, +105.6, +98.8, +90.2 (orderings of one framework)
F2, Pm, 22.26: +150.4; +148.8, +144.9, +137.1, +128.1 (orderings of one framework)
S654, P1, 21.14: +162.5; +160.8, +158.7, +155.2, +151.7 (vibrations borrowed from the most alike state)
S663, Imm2, 22.50: +163.6; +161.4, +158.7, +154.2, +149.7 (vibrations borrowed from the most alike state)
S670, Cm, 21.18: +164.1; +162.1, +159.8, +156.0, +152.1 (vibrations borrowed from the most alike state)
S728, Cm, 21.16: +169.4; +167.7, +165.6, +162.1, +158.6 (vibrations borrowed from the most alike state)
S753, Cm, 21.22: +173.8; +171.6, +168.7, +163.9, +159.2 (vibrations borrowed from the most alike state)
S759, P1, 21.39: +175.2; +172.9, +170.1, +165.3, +160.6 (vibrations borrowed from the most alike state)
S760, Cm, 21.60: +176.4; +174.4, +172.2, +168.3, +164.4 (vibrations borrowed from the most alike state)
S754, P1, 20.94: +174.2; +173.6, +173.3, +172.6, +171.9 (vibrations borrowed from the most alike state)
S763, P1, 21.20: +182.9; +181.0, +178.7, +174.9, +171.0 (vibrations borrowed from the most alike state)
S762, Pm, 21.28: +181.6; +180.7, +180.1, +178.8, +177.5 (vibrations borrowed from the most alike state)

Would BaReMo5 split into other compounds? At each temperature in K, its lowest polymorph, that polymorph's free energy in meV per atom above the products', so that it splits where this is positive, and the reaction:
0 (static): S1, +108.9; BaReMo5 → Ba + 5 Mo + Re
100: F1, +108.0; BaReMo5 → Ba + 5 Mo + Re
200: F1, +107.0; BaReMo5 → Ba + 5 Mo + Re
300: F1, +105.6; BaReMo5 → Ba + 5 Mo + Re
450: F1, +102.6; BaReMo5 → Ba + 5 Mo + Re
600: F1, +98.8; BaReMo5 → Ba + 5 Mo + Re
750: F1, +94.6; BaReMo5 → Ba + 5 Mo + Re
900: F1, +90.2; 24 BaReMo5 → 24 Ba + 115 Mo + Re24Mo5

In this potential, at 100, 200, 300, 450, 600 and 750 K BaReMo5 is unstable, and would split into Ba, Mo and Re; at 900 K it is unstable, and would split into Ba, Mo and Re24Mo5. The products are the lowest mixture of the competing phases at each temperature, as ordered harmonic solids or ideal gases at 1 bar. There are no liquids, so a temperature at which a gas appears is rough. They form no solid solutions, which flatters a hot crystal. Nothing here says how fast it would split.

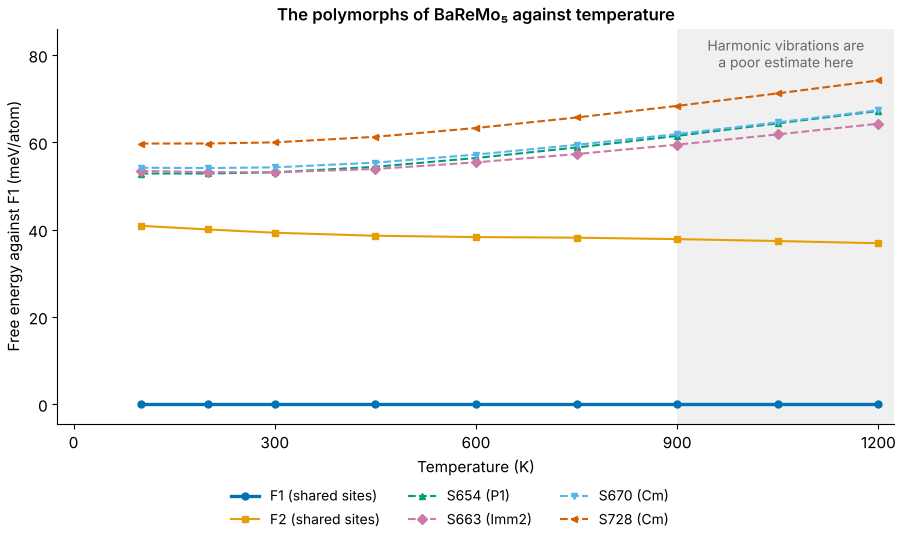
The free energies of the 6 polymorphs that come nearest to the lowest at some temperature up to 900 K, each with harmonic vibrations and any orderings of its own. The lowest is F1 from 100 to 900 K. The next is F2 at 300 K, 39.3 meV/atom higher, and F2 at 900 K, 37.8 meV/atom higher. Dashed lines are rough: S654, S663, S670 and S728 have a like state's vibrations.

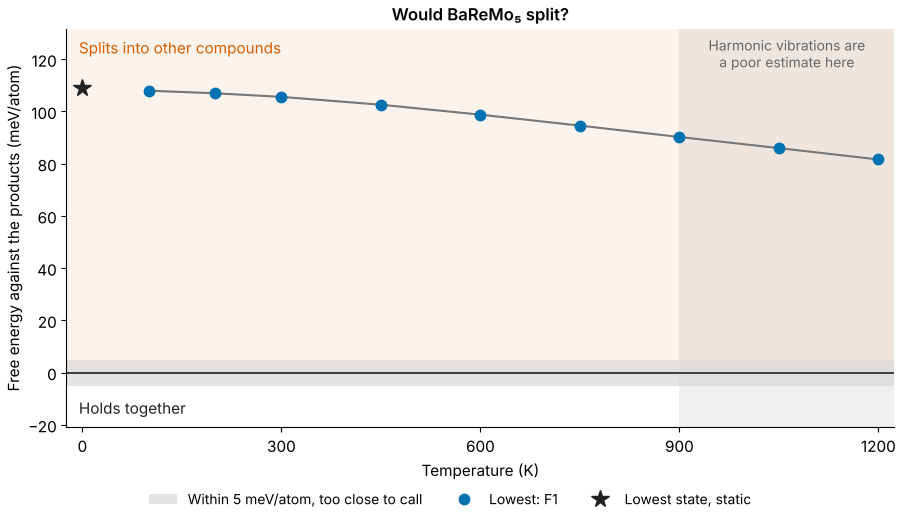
The free energy of the lowest polymorph against the lowest products at each temperature, in the learned potential with harmonic vibrations on both sides. It lies at +105.6 meV/atom at 300 K and +90.2 at 900 K. The products are Ba, Mo and Re at 300 K, and Ba, Mo and Re24Mo5 at 900 K. They form no solid solutions, and nothing is allowed to melt.
